# Inelastic neutron scattering: Zr2Si3Se9O, polymorph S2

The nominal charges in Zr2Si3Se9O are Zr +4, Si +4, Se -2 and O -2.

The phonons here are calculated in the learned interatomic potential that was used for the structure search.

A neutron that creates a phonon loses that phonon's energy, so the scattering at each momentum transfer Q maps the spectrum. For one mode of angular frequency ω and eigenvector e, the strength is |Σ b·exp(−Q·U·Q/2)·(Q·e)/√m|²·(n + 1)·ħ/(2ω). Σ runs over the primitive cell's N atoms, b is the natural element's coherent scattering length in pymatgen's table, U the atom's mean square displacement, m its mass and n the mode's occupation. The dynamical matrix is taken at Q with the atoms' positions in its phases, so e already holds the phase factor through which the atoms interfere. S(Q, E) is the sum of the strengths in an energy bin, averaged over the directions of Q, and divided by N and by the bin's width. Modes under 0.1 THz are left out.

## Polymorph S2

The phonons are the learned potential's, from a supercell of 1260 atoms. In each of 40 shells of Q, 0.25 1/Å thick, 100 vectors were drawn at random. The table gives S(Q, E) in thousandths of fm² per meV and atom, averaged over ranges of Q in 1/Å. Empty rows are skipped. Below the optical modes the scattering comes from few of the vectors, and is the least sure. Warming fills the low modes, but its thermal factor also weakens every one-phonon line, so the warm spectrum can lie under the cold one at high energies.

| Energy (meV) | 20 K, Q 0 to 2 | 20 K, Q 2 to 4 | 20 K, Q 4 to 6 | 20 K, Q 6 to 8 | 20 K, Q 8 to 10 | 300 K, Q 2 to 10 |
| --- | --- | --- | --- | --- | --- | --- |
| 0.0 to 2.6 | 2.5 | 37.6 | 96.1 | 181.8 | 239.7 | 777.2 |
| 2.6 to 5.2 | 3.7 | 44.5 | 100.5 | 183.2 | 296.6 | 517.9 |
| 5.2 to 7.8 | 5.1 | 45.7 | 113.8 | 219.8 | 328.7 | 361.4 |
| 7.8 to 10.4 | 4.4 | 46.9 | 116.0 | 215.6 | 323.6 | 295.2 |
| 10.4 to 13.0 | 3.3 | 45.3 | 114.8 | 201.8 | 312.3 | 248.3 |
| 13.0 to 15.5 | 3.3 | 36.0 | 86.8 | 158.8 | 256.4 | 170.4 |
| 15.5 to 18.1 | 3.1 | 28.8 | 75.5 | 132.7 | 212.7 | 130.2 |
| 18.1 to 20.7 | 3.3 | 25.6 | 68.5 | 124.6 | 189.2 | 107.8 |
| 20.7 to 23.3 | 2.7 | 20.3 | 54.6 | 99.8 | 155.9 | 80.9 |
| 23.3 to 25.9 | 1.4 | 7.5 | 18.6 | 35.2 | 56.5 | 26.2 |
| 25.9 to 28.5 | 3.3 | 15.5 | 41.5 | 75.8 | 119.2 | 53.4 |
| 28.5 to 31.1 | 2.0 | 10.6 | 25.6 | 50.8 | 76.4 | 31.0 |
| 31.1 to 33.7 | 1.8 | 6.9 | 18.7 | 32.8 | 51.4 | 21.0 |
| 36.3 to 38.9 | 1.8 | 8.4 | 26.8 | 44.1 | 66.0 | 23.2 |
| 38.9 to 41.4 | 0.1 | 0.6 | 2.0 | 3.4 | 5.7 | 1.9 |
| 44.0 to 46.6 | 0.1 | 0.4 | 1.8 | 3.0 | 3.4 | 1.6 |
| 46.6 to 49.2 | 0.3 | 1.4 | 4.6 | 7.2 | 11.5 | 4.4 |
| 49.2 to 51.8 | 0.7 | 3.0 | 10.0 | 17.6 | 24.7 | 8.7 |
| 51.8 to 54.4 | 0.5 | 2.6 | 8.2 | 13.8 | 19.7 | 7.3 |
| 54.4 to 57.0 | 0.4 | 1.6 | 5.5 | 9.4 | 13.5 | 5.0 |
| 57.0 to 59.6 | 0.3 | 1.8 | 5.3 | 10.3 | 14.7 | 5.1 |
| 59.6 to 62.2 | 0.1 | 0.7 | 1.9 | 3.5 | 5.0 | 1.8 |
| 62.2 to 64.8 | 0.1 | 0.6 | 1.4 | 2.9 | 3.9 | 1.4 |
| 64.8 to 67.4 | 0.0 | 0.1 | 0.3 | 0.6 | 0.7 | 0.3 |
| 80.3 to 82.9 | 0.0 | 0.2 | 0.4 | 0.7 | 1.0 | 0.3 |
| 82.9 to 85.5 | 0.3 | 1.6 | 3.4 | 6.8 | 9.5 | 2.9 |
| 85.5 to 88.1 | 0.0 | 0.1 | 0.1 | 0.2 | 0.3 | 0.1 |
| 126.9 to 129.5 | 0.1 | 0.7 | 1.4 | 2.6 | 3.4 | 1.0 |
| 129.5 to 132.1 | 0.2 | 1.0 | 1.9 | 4.8 | 5.5 | 1.6 |
| 132.1 to 134.7 | 0.1 | 0.6 | 1.1 | 2.4 | 3.3 | 0.9 |
| 134.7 to 137.3 | 0.0 | 0.3 | 0.5 | 1.0 | 1.4 | 0.4 |

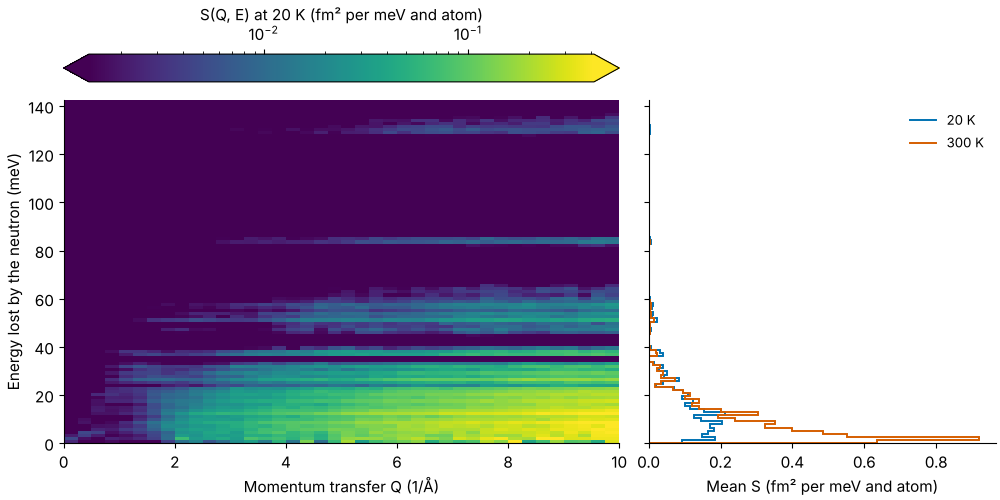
The coherent one-phonon scattering by a powder of S2 at 20 K (left, on a logarithmic scale), and its mean over Q from 2 to 10 1/Å at two temperatures (right). The speckle comes from sampling 100 vectors in each shell of Q.

These are the peaks of the mean spectrum at 20 K. A peak is a bin, 1.30 meV wide, that stands over three combined standard errors above the dip between it and any higher one. The search starts after the first bin that lies wholly above 0.1 THz, and at most the ten highest are listed.

| Energy (meV) | THz | S (fm² per meV and atom) | Standard error of S over ten batches of directions |
| --- | --- | --- | --- |
| 8.4 | 2.04 | 0.2055 | ±0.0028 |
| 12.3 | 2.98 | 0.2113 | ±0.0017 |
| 17.5 | 4.23 | 0.1243 | ±0.0011 |
| 20.1 | 4.85 | 0.1109 | ±0.0015 |
| 26.6 | 6.42 | 0.0843 | ±0.0014 |
| 29.1 | 7.05 | 0.0524 | ±0.0011 |
| 31.7 | 7.67 | 0.0412 | ±0.0008 |
| 36.9 | 8.93 | 0.0396 | ±0.0009 |
| 51.2 | 12.37 | 0.0225 | ±0.0003 |
| 53.8 | 13.00 | 0.0120 | ±0.0004 |

## Limits

The bars cover the sampling alone. Incoherent scattering, absorption, scattering by several phonons and the modes' widths are left out, as is which Q and E an instrument can reach. No separate long-range electric term is added to the phonons, so the splitting of longitudinal from transverse optical modes is missing at Γ and rough near it.
